# The electronic structure of Sr3Y13Al4, state by state (part 2 of 2)

Sr3Y13Al4 is treated as an alloy, with no charges. A search with a learned interatomic potential found its low states, of which a few were chosen to stand for the rest. The states were relaxed in DFT (VASP 6.6.1, r²SCAN+rVV10, PAW, a cutoff of 600 eV, no spin-orbit coupling and no U), keeping their symmetry. They were picked by the potential's energies, as the lowest states of the close polymorphs and of some unlike ones, with samples of the orderings, so some low states are left out. The relaxations used a coarser k-mesh than the final energies and bands. A structure is given by its space group, its conventional cell in Å and degrees, and one atom of each site, with its Wyckoff position and fractional coordinates. Wave vectors and meshes refer to the primitive cell that was calculated, which isn't always the one printed. An atom's neighbours are those within 1.2 times the distance of its nearest, with each distance scaled by the two atoms' covalent radii, and any within the sum of those radii.

F2-3, an ordering of polymorph F2, has 60 atoms in the cell that was calculated.
Its relaxation, from the learned potential's structure, with the volume in Å³/atom, the pressure in GPa, the largest force in eV/Å and the energy in meV/atom above the last step's:
31.267 +0.59 0.096 +1.35
31.896 -0.13 0.085 +0.61
31.744 +0.01 0.018 0.00
Relaxed:
P1; a 8.486, b 8.488, c 26.725, α 86.8, β 86.6, γ 82.9
Sr 0.969 0.972 0.627
Sr 0.748 0.077 0.770
Sr 0.680 0.689 0.698
Sr 0.427 0.426 0.767
Sr 0.154 0.145 0.845
Sr 0.371 0.036 0.696
Sr 0.109 0.760 0.768
Sr 0.816 0.486 0.844
Sr 0.024 0.370 0.697
Y 0.567 0.909 0.574
Y 0.457 0.792 0.309
Y 0.882 0.883 0.898
Y 0.995 0.995 0.163
Y 0.794 0.129 0.393
Y 0.555 0.885 0.976
Y 0.659 0.656 0.078
Y 0.515 0.850 0.442
Y 0.940 0.935 0.030
Y 0.900 0.903 0.496
Y 0.728 0.062 0.271
Y 0.482 0.811 0.856
Y 0.724 0.724 0.201
Y 0.240 0.245 0.573
Y 0.123 0.125 0.309
Y 0.553 0.211 0.897
Y 0.663 0.328 0.163
Y 0.634 0.313 0.617
Y 0.461 0.464 0.393
Y 0.220 0.219 0.975
Y 0.325 0.991 0.078
Y 0.180 0.183 0.443
Y 0.604 0.270 0.030
Y 0.567 0.236 0.496
Y 0.395 0.396 0.271
Y 0.391 0.058 0.201
Y 0.904 0.571 0.574
Y 0.791 0.458 0.309
Y 0.224 0.553 0.896
Y 0.329 0.662 0.162
Y 0.309 0.638 0.617
Y 0.128 0.797 0.393
Y 0.889 0.550 0.975
Y 0.992 0.324 0.078
Y 0.847 0.518 0.442
Y 0.270 0.602 0.030
Y 0.232 0.571 0.496
Y 0.062 0.728 0.271
Y 0.058 0.391 0.200
Al 0.669 0.000 0.114
Al 0.784 0.785 0.358
Al 0.545 0.540 0.945
Al 0.575 0.579 0.528
Al 0.336 0.334 0.114
Al 0.449 0.119 0.358
Al 0.210 0.875 0.945
Al 0.243 0.914 0.528
Al 0.002 0.668 0.114
Al 0.117 0.451 0.358
Al 0.876 0.206 0.946
Al 0.909 0.246 0.528
Sr has 10 to 13 neighbours at 3.43–4.42 Å (uncounted ones from 4.37); Y has 9 to 14 neighbours at 3.07–4.14 Å (uncounted ones from 3.95); Al has 8 neighbours at 3.07–3.51 Å.

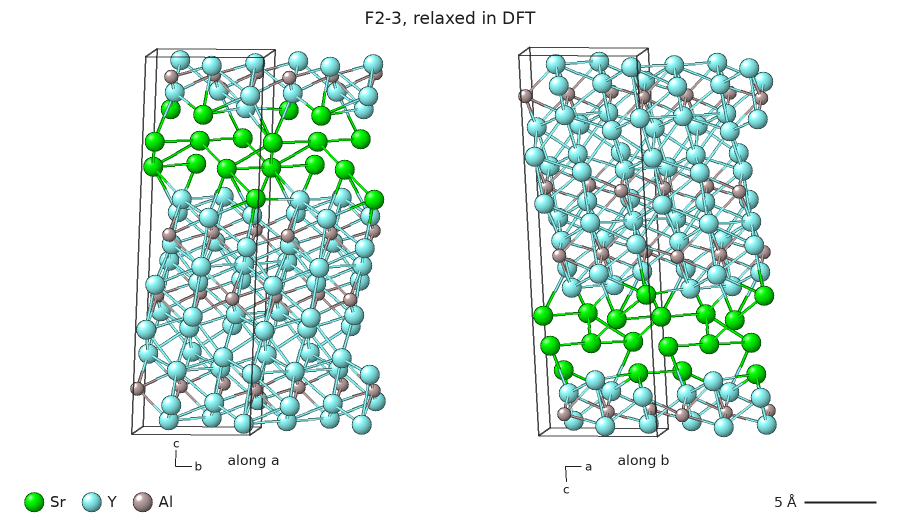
F2-3, relaxed in DFT, seen along a (left) and along b (right), with its conventional cell outlined.

Volume 31.74 Å³/atom. Energy +6.5 meV/atom above DFT's lowest, where the learned potential had +2.8 above its own lowest of these.
On the final k-mesh, 4×4×2, the largest force is 0.053 eV/Å.
It is a metal, with 1.095 states per eV and atom at the Fermi level, whose weight in the atoms' spheres is 62% Y d, 24% Y p and 6% Sr d.
The relaxation and the bands in r²SCAN+rVV10 took 31197 s on 16 CPU cores (AMD EPYC), not counting earlier runs of it.
The density of states per eV and atom, smeared by 0.1 eV, against the energy in eV from the Fermi level. An orbital's share counts only what lies in the atoms' spheres. Energies with no states are left out. Columns: total, Al s, Sr d, Y s, Y p, Y d.
-6.6: 0.02 0.00 0.00 0.00 0.00 0.00
-6.4: 0.10 0.02 0.00 0.01 0.00 0.00
-6.2: 0.11 0.02 0.00 0.01 0.00 0.00
-6.0: 0.18 0.03 0.00 0.02 0.01 0.00
-5.8: 0.26 0.05 0.00 0.02 0.02 0.01
-5.6: 0.25 0.05 0.00 0.02 0.02 0.01
-5.4: 0.18 0.04 0.00 0.01 0.01 0.01
-5.2: 0.19 0.04 0.00 0.01 0.01 0.01
-5.0: 0.17 0.04 0.00 0.01 0.01 0.01
-4.8: 0.17 0.04 0.00 0.00 0.01 0.01
-4.6: 0.25 0.06 0.00 0.00 0.02 0.02
-4.4: 0.10 0.02 0.00 0.00 0.01 0.01
-4.2: 0.01 0.00 0.00 0.00 0.00 0.00
-4.0: 0.01 0.00 0.00 0.00 0.00 0.00
-3.8: 0.06 0.00 0.00 0.01 0.00 0.00
-3.6: 0.15 0.00 0.00 0.03 0.01 0.00
-3.4: 0.19 0.00 0.00 0.03 0.01 0.01
-3.2: 0.23 0.00 0.00 0.04 0.02 0.01
-3.0: 0.33 0.00 0.00 0.05 0.03 0.02
-2.8: 0.40 0.01 0.00 0.05 0.03 0.04
-2.6: 0.51 0.01 0.00 0.06 0.04 0.05
-2.4: 0.55 0.01 0.00 0.06 0.05 0.06
-2.2: 0.46 0.01 0.00 0.05 0.04 0.06
-2.0: 0.44 0.00 0.00 0.04 0.04 0.06
-1.8: 0.61 0.00 0.00 0.04 0.06 0.10
-1.6: 0.87 0.00 0.01 0.05 0.08 0.18
-1.4: 0.83 0.00 0.01 0.03 0.08 0.19
-1.2: 0.87 0.00 0.01 0.03 0.08 0.22
-1.0: 0.94 0.00 0.02 0.03 0.09 0.27
-0.8: 1.02 0.00 0.02 0.03 0.10 0.31
-0.6: 0.99 0.00 0.02 0.03 0.11 0.31
-0.4: 1.10 0.00 0.03 0.02 0.14 0.34
-0.2: 1.12 0.00 0.03 0.02 0.15 0.35
0.0: 1.10 0.00 0.03 0.01 0.14 0.36
0.2: 1.04 0.00 0.04 0.01 0.13 0.35
0.4: 0.87 0.00 0.04 0.01 0.10 0.30
0.6: 0.78 0.00 0.04 0.01 0.09 0.27
0.8: 1.06 0.00 0.05 0.01 0.12 0.41
1.0: 1.21 0.00 0.07 0.01 0.10 0.51
1.2: 1.37 0.00 0.07 0.01 0.09 0.60
1.4: 1.41 0.00 0.08 0.01 0.09 0.65

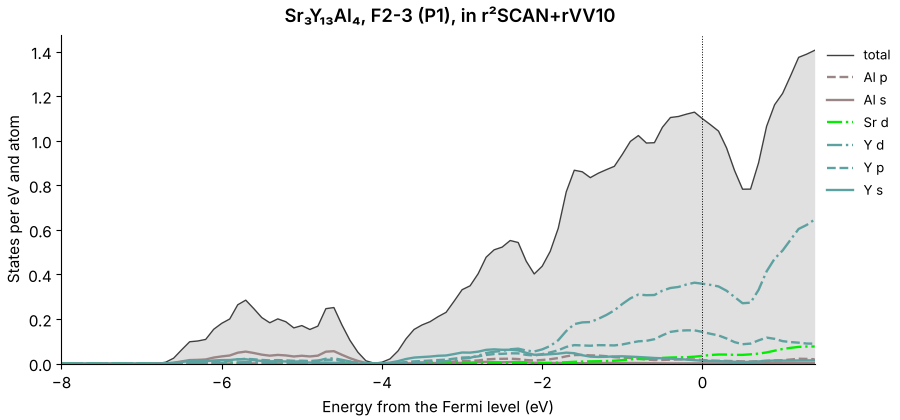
Density of states of F2-3, smeared by 0.1 eV. It is a metal. No bands along a path were calculated for this cell of 60 atoms.

F2-6, an ordering of polymorph F2, has 60 atoms in the cell that was calculated.
Relaxed:
P1; a 8.482, b 8.491, c 26.742, α 86.8, β 86.5, γ 82.7
Sr 0.033 0.027 0.373
Sr 0.874 0.222 0.233
Sr 0.179 0.511 0.156
Sr 0.321 0.303 0.298
Sr 0.698 0.364 0.374
Sr 0.573 0.583 0.232
Sr 0.841 0.855 0.156
Sr 0.986 0.647 0.298
Sr 0.263 0.930 0.229
Y 0.108 0.435 0.425
Y 0.210 0.544 0.691
Y 0.114 0.116 0.102
Y 0.003 0.005 0.837
Y 0.874 0.205 0.606
Y 0.109 0.448 0.024
Y 0.339 0.343 0.922
Y 0.153 0.484 0.558
Y 0.058 0.064 0.970
Y 0.103 0.100 0.503
Y 0.939 0.272 0.729
Y 0.274 0.276 0.800
Y 0.765 0.765 0.425
Y 0.877 0.876 0.691
Y 0.773 0.445 0.103
Y 0.670 0.337 0.837
Y 0.541 0.537 0.607
Y 0.776 0.780 0.025
Y 0.005 0.676 0.922
Y 0.822 0.817 0.558
Y 0.727 0.397 0.970
Y 0.771 0.432 0.504
Y 0.605 0.605 0.729
Y 0.941 0.608 0.800
Y 0.437 0.093 0.424
Y 0.544 0.209 0.691
Y 0.442 0.787 0.102
Y 0.336 0.672 0.837
Y 0.368 0.696 0.384
Y 0.207 0.873 0.607
Y 0.442 0.114 0.024
Y 0.673 0.008 0.922
Y 0.487 0.152 0.558
Y 0.393 0.729 0.970
Y 0.438 0.767 0.504
Y 0.273 0.939 0.729
Y 0.515 0.189 0.144
Y 0.608 0.942 0.800
Y 0.621 0.945 0.311
Al 0.996 0.331 0.886
Al 0.218 0.216 0.643
Al 0.452 0.459 0.055
Al 0.428 0.423 0.473
Al 0.662 0.664 0.886
Al 0.884 0.550 0.643
Al 0.120 0.793 0.054
Al 0.094 0.757 0.473
Al 0.329 0.999 0.886
Al 0.551 0.882 0.642
Al 0.787 0.124 0.055
Al 0.758 0.087 0.474
Sr has 11 to 13 neighbours at 3.41–4.40 Å (uncounted ones from 4.43); Y has 10 to 14 neighbours at 3.06–4.17 Å (uncounted ones from 3.94); Al has 8 neighbours at 3.06–3.53 Å.
Volume 31.74 Å³/atom. Energy +12.7 meV/atom above DFT's lowest, where the learned potential had +8.2 above its own lowest of these.
On the final k-mesh, 4×4×2, the largest force is 0.046 eV/Å.
It is a metal, with 1.105 states per eV and atom at the Fermi level, whose weight in the atoms' spheres is 62% Y d, 24% Y p and 6% Sr d.
The relaxation and the bands in r²SCAN+rVV10 took 36194 s on 16 CPU cores (AMD EPYC).

F3-1, one ordering of polymorph F3, has 20 atoms in the cell that was calculated.
Its relaxation, from the learned potential's structure, with the volume in Å³/atom, the pressure in GPa, the largest force in eV/Å and the energy in meV/atom above the last step's:
31.233 +0.56 0.152 +2.32
31.862 -0.18 0.149 +1.43
31.733 +0.02 0.051 +0.11
31.730 -0.32 0.017 +0.02
31.428 +0.28 0.298 +2.53
31.662 +0.07 0.037 +0.04
31.680 +0.13 0.017 +0.01
31.790 -0.09 0.069 +0.11
31.725 -0.03 0.012 0.00
Relaxed:
Cm; a 12.650, b 3.772, c 26.696, α 90.0, β 95.1, γ 90.0
Sr 2a 0.083 0.500 0.765
Sr 2a 0.359 0.500 0.848
Sr 2a 0.311 0.000 0.694
Y 2a 0.252 0.500 0.575
Y 2a 0.232 0.000 0.341
Y 2a 0.123 0.000 0.901
Y 2a 0.014 0.000 0.160
Y 2a 0.027 0.000 0.620
Y 2a 0.005 0.500 0.384
Y 2a 0.293 0.500 0.978
Y 2a 0.351 0.000 0.081
Y 2a 0.317 0.500 0.451
Y 2a 0.077 0.000 0.034
Y 2a 0.093 0.000 0.495
Y 2a 0.070 0.500 0.262
Y 2a 0.290 0.000 0.210
Al 2a 0.184 0.500 0.122
Al 2a 0.471 0.000 0.950
Al 2a 0.395 0.500 0.296
Al 2a 0.424 0.000 0.536
Sr has 9 or 12 neighbours at 3.51–4.50 Å (uncounted ones from 3.50, among them Al); Y has 11 to 14 neighbours at 3.07–4.19 Å (uncounted ones from 3.95); Al has 8 neighbours at 3.07–3.50 Å.

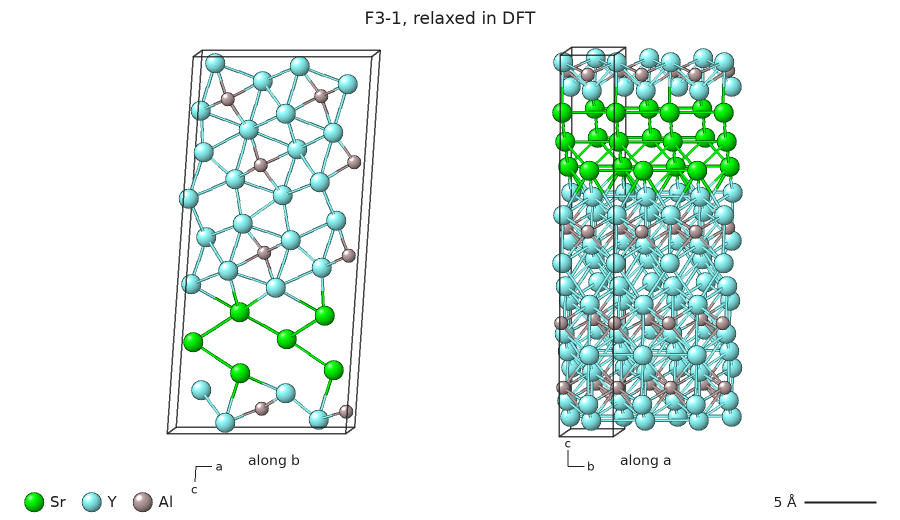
F3-1, relaxed in DFT, seen along b (left) and along a (right), with its conventional cell outlined.

Volume 31.72 Å³/atom. Energy +5.1 meV/atom above DFT's lowest, where the learned potential had +1.5 above its own lowest of these.
On the final k-mesh, 9×5×2, the largest force is 0.054 eV/Å.
It is a metal, with 1.071 states per eV and atom at the Fermi level, whose weight in the atoms' spheres is 63% Y d, 23% Y p and 6% Sr d.
The relaxation and the bands in r²SCAN+rVV10 took 28767 s on 16 CPU cores (Intel(R) Xeon(R) Processor @ 2.80GHz).
The bands nearest the Fermi level, in eV from it:
Γ: -0.68 -0.51 -0.37 -0.33 -0.29 -0.26 -0.06 -0.01 0.03 0.06 0.18 0.31 0.46 0.54 0.75 0.78
C: -1.04 -1.01 -0.90 -0.84 -0.76 -0.72 -0.64 -0.54 -0.39 -0.27 0.01 0.04 0.12 0.20 0.27 0.38
C_2: -1.04 -1.01 -0.90 -0.84 -0.76 -0.72 -0.64 -0.54 -0.39 -0.27 0.01 0.04 0.12 0.20 0.27 0.38
Y_2: -0.75 -0.72 -0.67 -0.60 -0.45 -0.26 -0.15 -0.09 0.03 0.10 0.34 0.35 0.68 0.85 0.92 1.04
M_2: -0.75 -0.71 -0.69 -0.59 -0.45 -0.26 -0.16 -0.10 0.04 0.12 0.30 0.40 0.65 0.85 1.00 1.01
D: -1.04 -1.00 -0.90 -0.85 -0.77 -0.72 -0.63 -0.53 -0.39 -0.28 0.01 0.06 0.14 0.17 0.32 0.34
D_2: -1.04 -1.00 -0.90 -0.85 -0.77 -0.72 -0.63 -0.53 -0.39 -0.28 0.01 0.06 0.14 0.17 0.32 0.34
A: -0.67 -0.45 -0.42 -0.38 -0.27 -0.22 -0.07 -0.03 0.04 0.12 0.18 0.31 0.44 0.51 0.76 0.81
L_2: -1.06 -1.04 -0.98 -0.92 -0.81 -0.75 -0.66 -0.56 -0.43 -0.24 -0.04 0.07 0.22 0.25 0.35 0.40
V_2: -1.04 -1.04 -0.99 -0.94 -0.79 -0.74 -0.66 -0.57 -0.43 -0.25 -0.03 0.08 0.18 0.26 0.38 0.40
0.5 of the way from Γ to C: -1.07 -0.94 -0.76 -0.63 -0.50 -0.38 -0.31 -0.28 -0.22 -0.17 -0.11 -0.03 0.07 0.15 0.20 0.46
0.5 of the way from C_2 to Y_2: -1.01 -0.90 -0.75 -0.58 -0.50 -0.46 -0.43 -0.34 -0.25 -0.14 -0.04 -0.01 0.14 0.20 0.28 0.45
0.5 of the way from Y_2 to Γ: -0.88 -0.76 -0.67 -0.44 -0.41 -0.32 -0.18 0.01 0.11 0.15 0.30 0.39 0.54 0.63 0.72 0.88
0.5 of the way from Γ to M_2: -0.91 -0.74 -0.62 -0.47 -0.40 -0.32 -0.18 0.03 0.09 0.15 0.30 0.42 0.51 0.62 0.73 0.86
0.5 of the way from M_2 to D: -1.02 -0.92 -0.74 -0.60 -0.49 -0.44 -0.41 -0.37 -0.26 -0.12 -0.05 -0.01 0.09 0.21 0.30 0.38
0.5 of the way from D_2 to A: -1.09 -0.93 -0.71 -0.65 -0.55 -0.41 -0.28 -0.24 -0.21 -0.16 -0.15 -0.07 0.09 0.21 0.22 0.43
0.5 of the way from A to Γ: -0.67 -0.49 -0.39 -0.35 -0.29 -0.23 -0.07 -0.03 0.05 0.08 0.18 0.31 0.45 0.52 0.76 0.79
0.5 of the way from L_2 to Γ: -0.93 -0.79 -0.70 -0.65 -0.52 -0.51 -0.44 -0.34 -0.25 -0.18 -0.08 0.00 0.05 0.18 0.30 0.40
0.5 of the way from Γ to V_2: -0.92 -0.82 -0.71 -0.61 -0.51 -0.51 -0.43 -0.38 -0.23 -0.16 -0.12 0.00 0.07 0.17 0.30 0.42
The density of states per eV and atom, smeared by 0.1 eV, against the energy in eV from the Fermi level. An orbital's share counts only what lies in the atoms' spheres. Energies with no states are left out. Columns: total, Al s, Sr d, Y s, Y p, Y d.
-6.6: 0.03 0.00 0.00 0.00 0.00 0.00
-6.4: 0.08 0.01 0.00 0.01 0.00 0.00
-6.2: 0.14 0.02 0.00 0.01 0.01 0.00
-6.0: 0.21 0.04 0.00 0.02 0.01 0.00
-5.8: 0.23 0.04 0.00 0.02 0.02 0.01
-5.6: 0.26 0.05 0.00 0.02 0.02 0.01
-5.4: 0.17 0.03 0.00 0.01 0.01 0.01
-5.2: 0.21 0.04 0.00 0.01 0.02 0.01
-5.0: 0.19 0.04 0.00 0.01 0.01 0.01
-4.8: 0.13 0.03 0.00 0.00 0.01 0.01
-4.6: 0.28 0.06 0.00 0.00 0.02 0.03
-4.4: 0.07 0.02 0.00 0.00 0.01 0.01
-4.0: 0.01 0.00 0.00 0.00 0.00 0.00
-3.8: 0.07 0.00 0.00 0.01 0.00 0.00
-3.6: 0.13 0.00 0.00 0.02 0.01 0.00
-3.4: 0.19 0.00 0.00 0.03 0.01 0.01
-3.2: 0.25 0.00 0.00 0.04 0.02 0.01
-3.0: 0.32 0.00 0.00 0.05 0.03 0.02
-2.8: 0.47 0.01 0.00 0.06 0.04 0.04
-2.6: 0.48 0.01 0.00 0.06 0.04 0.05
-2.4: 0.54 0.01 0.00 0.06 0.05 0.06
-2.2: 0.44 0.01 0.00 0.05 0.04 0.06
-2.0: 0.44 0.00 0.00 0.04 0.04 0.07
-1.8: 0.65 0.00 0.00 0.05 0.07 0.11
-1.6: 0.84 0.00 0.01 0.04 0.08 0.17
-1.4: 0.88 0.00 0.01 0.03 0.08 0.20
-1.2: 0.82 0.00 0.01 0.03 0.08 0.21
-1.0: 0.95 0.00 0.02 0.03 0.09 0.27
-0.8: 1.01 0.00 0.02 0.03 0.10 0.31
-0.6: 1.07 0.00 0.02 0.03 0.12 0.33
-0.4: 1.10 0.00 0.03 0.02 0.15 0.34
-0.2: 1.04 0.00 0.03 0.02 0.14 0.32
0.0: 1.11 0.00 0.04 0.01 0.13 0.37
0.2: 1.02 0.00 0.04 0.01 0.12 0.34
0.4: 0.87 0.00 0.04 0.01 0.10 0.30
0.6: 0.84 0.00 0.04 0.01 0.09 0.30
0.8: 1.05 0.00 0.05 0.01 0.12 0.41
1.0: 1.20 0.00 0.06 0.01 0.10 0.51
1.2: 1.31 0.00 0.07 0.01 0.09 0.59
1.4: 1.39 0.00 0.07 0.01 0.09 0.65
1.6: 1.52 0.00 0.08 0.01 0.10 0.74

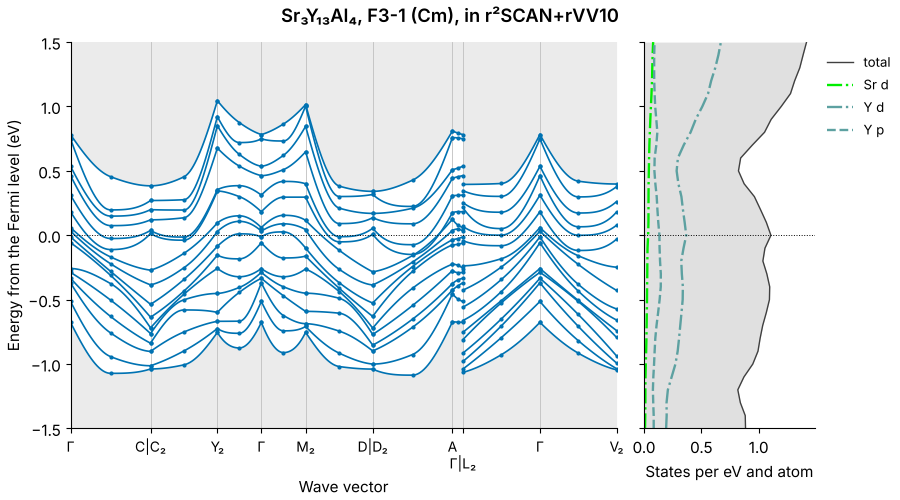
Bands and density of states of F3-1, in its cell of 20 atoms. It is a metal. Dots are calculated levels and lines join them in order of energy; only 16 bands round the Fermi level were kept, and any others lie in the grey areas.

F3-29, an ordering of polymorph F3, has 60 atoms in the cell that was calculated.
Relaxed:
P1; a 8.482, b 8.487, c 26.740, α 86.1, β 86.3, γ 83.2
Sr 0.138 0.148 0.846
Sr 0.051 0.373 0.701
Sr 0.970 0.963 0.629
Sr 0.082 0.735 0.773
Sr 0.679 0.675 0.706
Sr 0.631 0.305 0.630
Sr 0.753 0.105 0.773
Sr 0.475 0.807 0.847
Sr 0.360 0.019 0.703
Y 0.240 0.242 0.574
Y 0.104 0.436 0.340
Y 0.203 0.542 0.898
Y 0.320 0.654 0.158
Y 0.308 0.636 0.619
Y 0.831 0.163 0.383
Y 0.207 0.207 0.976
Y 0.983 0.317 0.080
Y 0.184 0.180 0.450
Y 0.258 0.591 0.031
Y 0.424 0.416 0.780
Y 0.241 0.570 0.494
Y 0.433 0.432 0.260
Y 0.044 0.378 0.209
Y 0.914 0.572 0.575
Y 0.771 0.770 0.340
Y 0.873 0.870 0.900
Y 0.986 0.987 0.158
Y 0.498 0.496 0.383
Y 0.873 0.540 0.977
Y 0.649 0.652 0.079
Y 0.849 0.517 0.449
Y 0.922 0.928 0.031
Y 0.907 0.905 0.493
Y 0.099 0.765 0.260
Y 0.795 0.474 0.855
Y 0.710 0.711 0.208
Y 0.572 0.901 0.575
Y 0.437 0.103 0.341
Y 0.541 0.214 0.898
Y 0.653 0.322 0.158
Y 0.163 0.829 0.383
Y 0.537 0.877 0.977
Y 0.315 0.984 0.080
Y 0.518 0.848 0.449
Y 0.588 0.259 0.032
Y 0.573 0.237 0.493
Y 0.766 0.099 0.260
Y 0.377 0.045 0.208
Al 0.317 0.318 0.120
Al 0.863 0.199 0.946
Al 0.108 0.106 0.295
Al 0.906 0.240 0.532
Al 0.983 0.651 0.120
Al 0.529 0.534 0.947
Al 0.774 0.441 0.295
Al 0.577 0.571 0.533
Al 0.650 0.985 0.120
Al 0.194 0.864 0.947
Al 0.440 0.774 0.295
Al 0.241 0.904 0.533
Sr has 11 to 13 neighbours at 3.34–4.39 Å; Y has 10 to 14 neighbours at 3.06–4.21 Å (uncounted ones from 3.96); Al has 8 neighbours at 3.06–3.51 Å.
Volume 31.73 Å³/atom. Energy +15.7 meV/atom above DFT's lowest, where the learned potential had +11.7 above its own lowest of these.
On the final k-mesh, 4×4×2, the largest force is 0.056 eV/Å.
It is a metal, with 1.087 states per eV and atom at the Fermi level, whose weight in the atoms' spheres is 63% Y d, 23% Y p and 6% Sr d.
The relaxation and the bands in r²SCAN+rVV10 took 41226 s on 16 CPU cores (Intel(R) Xeon(R) Processor @ 2.80GHz), not counting earlier runs of it.

F3-3, an ordering of polymorph F3, has 60 atoms in the cell that was calculated.
Its relaxation, from the learned potential's structure, with the volume in Å³/atom, the pressure in GPa, the largest force in eV/Å and the energy in meV/atom above the last step's:
31.296 +0.58 0.145 +1.42
31.926 -0.11 0.148 +0.69
31.788 -0.01 0.026 0.00
Relaxed:
Cm; a 12.679, b 11.271, c 26.797, α 90.0, β 95.0, γ 90.0
Sr 2a 0.869 0.500 0.630
Sr 4b 0.908 0.665 0.771
Sr 4b 0.192 0.669 0.847
Sr 2a 0.165 0.500 0.700
Sr 4b 0.135 0.170 0.697
Sr 2a 0.435 0.500 0.773
Y 4b 0.093 0.670 0.574
Y 2a 0.064 0.500 0.342
Y 2a 0.955 0.500 0.900
Y 2a 0.844 0.500 0.159
Y 2a 0.337 0.500 0.383
Y 4b 0.126 0.665 0.978
Y 2a 0.182 0.500 0.081
Y 4b 0.153 0.667 0.450
Y 2a 0.909 0.500 0.033
Y 2a 0.929 0.500 0.492
Y 4b 0.901 0.666 0.261
Y 2a 0.121 0.500 0.209
Y 4b 0.063 0.167 0.341
Y 4b 0.962 0.164 0.901
Y 4b 0.845 0.166 0.159
Y 4b 0.863 0.164 0.618
Y 4b 0.836 0.666 0.383
Y 4b 0.682 0.668 0.081
Y 4b 0.908 0.168 0.032
Y 4b 0.928 0.168 0.494
Y 4b 0.121 0.167 0.209
Y 2a 0.585 0.500 0.575
Y 2a 0.627 0.500 0.978
Y 2a 0.652 0.500 0.450
Y 2a 0.402 0.500 0.261
Y 2a 0.696 0.500 0.858
Al 4b 0.014 0.666 0.121
Al 2a 0.304 0.500 0.948
Al 4b 0.226 0.666 0.295
Al 2a 0.261 0.500 0.535
Al 4b 0.802 0.668 0.947
Al 4b 0.762 0.663 0.535
Al 2a 0.515 0.500 0.121
Al 2a 0.725 0.500 0.295
Sr has 10 to 13 neighbours at 3.33–4.40 Å (uncounted ones from 4.40); Y has 9 to 14 neighbours at 3.07–4.17 Å (uncounted ones from 3.98); Al has 8 neighbours at 3.07–3.52 Å.

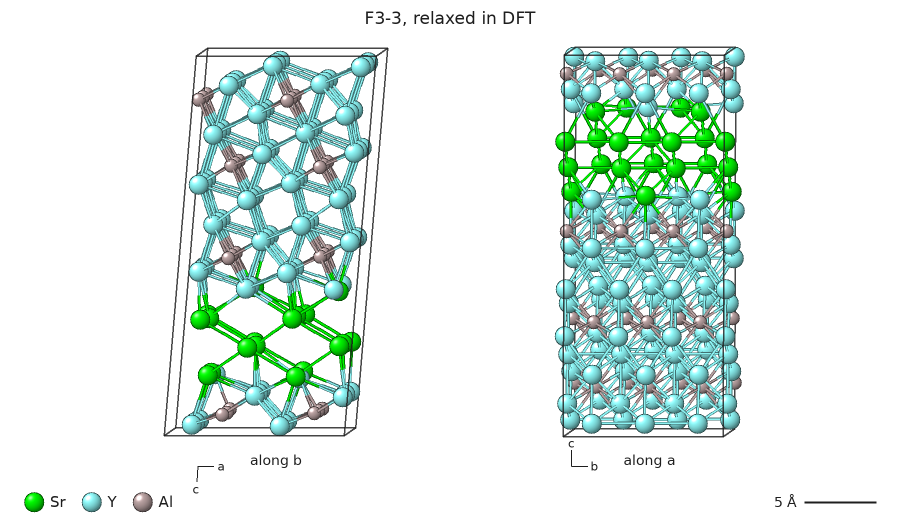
F3-3, relaxed in DFT, seen along b (left) and along a (right), with its conventional cell outlined.

Volume 31.79 Å³/atom. Energy +8.0 meV/atom above DFT's lowest, where the learned potential had +4.6 above its own lowest of these.
On the final k-mesh, 4×4×2, the largest force is 0.060 eV/Å.
It is a metal, with 1.075 states per eV and atom at the Fermi level, whose weight in the atoms' spheres is 62% Y d, 24% Y p and 6% Sr d.
The relaxation and the bands in r²SCAN+rVV10 took 33186 s on 16 CPU cores (AMD EPYC), not counting earlier runs of it.
The density of states per eV and atom, smeared by 0.1 eV, against the energy in eV from the Fermi level. An orbital's share counts only what lies in the atoms' spheres. Energies with no states are left out. Columns: total, Al s, Sr d, Y s, Y p, Y d.
-6.6: 0.02 0.00 0.00 0.00 0.00 0.00
-6.4: 0.07 0.01 0.00 0.01 0.00 0.00
-6.2: 0.14 0.02 0.00 0.01 0.01 0.00
-6.0: 0.20 0.04 0.00 0.02 0.01 0.00
-5.8: 0.24 0.04 0.00 0.02 0.02 0.01
-5.6: 0.25 0.05 0.00 0.02 0.02 0.01
-5.4: 0.19 0.04 0.00 0.01 0.01 0.01
-5.2: 0.19 0.04 0.00 0.01 0.02 0.01
-5.0: 0.16 0.03 0.00 0.01 0.01 0.01
-4.8: 0.18 0.04 0.00 0.00 0.01 0.01
-4.6: 0.25 0.06 0.00 0.00 0.02 0.02
-4.4: 0.09 0.02 0.00 0.00 0.01 0.01
-4.2: 0.01 0.00 0.00 0.00 0.00 0.00
-4.0: 0.01 0.00 0.00 0.00 0.00 0.00
-3.8: 0.05 0.00 0.00 0.01 0.00 0.00
-3.6: 0.15 0.00 0.00 0.03 0.01 0.00
-3.4: 0.18 0.00 0.00 0.03 0.01 0.01
-3.2: 0.24 0.00 0.00 0.04 0.02 0.01
-3.0: 0.32 0.00 0.00 0.05 0.03 0.02
-2.8: 0.41 0.01 0.00 0.05 0.03 0.04
-2.6: 0.56 0.01 0.00 0.07 0.05 0.06
-2.4: 0.52 0.01 0.00 0.06 0.04 0.06
-2.2: 0.44 0.01 0.00 0.05 0.04 0.06
-2.0: 0.45 0.00 0.00 0.04 0.04 0.07
-1.8: 0.62 0.00 0.00 0.05 0.06 0.11
-1.6: 0.85 0.00 0.01 0.04 0.08 0.18
-1.4: 0.89 0.00 0.01 0.03 0.09 0.20
-1.2: 0.85 0.00 0.01 0.03 0.08 0.22
-1.0: 0.94 0.00 0.02 0.03 0.09 0.27
-0.8: 1.01 0.00 0.02 0.03 0.10 0.30
-0.6: 1.01 0.00 0.02 0.03 0.12 0.32
-0.4: 1.12 0.00 0.03 0.02 0.15 0.35
-0.2: 1.07 0.00 0.03 0.02 0.14 0.34
0.0: 1.09 0.00 0.03 0.01 0.14 0.36
0.2: 1.01 0.00 0.04 0.01 0.12 0.34
0.4: 0.89 0.00 0.04 0.01 0.10 0.30
0.6: 0.79 0.00 0.04 0.01 0.09 0.28
0.8: 1.03 0.00 0.05 0.01 0.11 0.39
1.0: 1.23 0.00 0.07 0.01 0.10 0.51
1.2: 1.35 0.00 0.08 0.01 0.09 0.59
1.4: 1.44 0.00 0.07 0.01 0.09 0.68

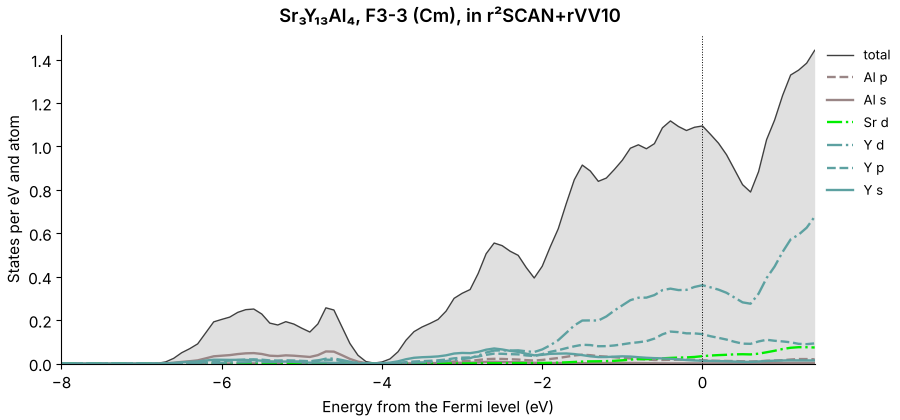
Density of states of F3-3, smeared by 0.1 eV. It is a metal. No bands along a path were calculated for this cell of 60 atoms.

F3-6, an ordering of polymorph F3, has 60 atoms in the cell that was calculated.
Its relaxation, from the learned potential's structure, with the volume in Å³/atom, the pressure in GPa, the largest force in eV/Å and the energy in meV/atom above the last step's:
31.258 +0.59 0.158 +1.41
31.887 -0.13 0.156 +0.59
31.887 -0.12 0.157 +0.59
31.254 +0.58 0.162 +1.39
31.753 +0.01 0.040 0.00
Relaxed:
P1; a 8.484, b 8.486, c 26.745, α 86.3, β 86.2, γ 83.4
Sr 0.303 0.631 0.629
Sr 0.431 0.423 0.776
Sr 0.141 0.138 0.846
Sr 0.007 0.353 0.705
Sr 0.964 0.971 0.629
Sr 0.087 0.742 0.776
Sr 0.688 0.687 0.706
Sr 0.741 0.077 0.777
Sr 0.368 0.038 0.702
Y 0.244 0.239 0.574
Y 0.105 0.439 0.340
Y 0.203 0.538 0.900
Y 0.323 0.654 0.158
Y 0.832 0.165 0.383
Y 0.207 0.204 0.977
Y 0.986 0.316 0.080
Y 0.181 0.183 0.449
Y 0.261 0.589 0.031
Y 0.237 0.573 0.492
Y 0.434 0.433 0.260
Y 0.047 0.379 0.208
Y 0.901 0.570 0.576
Y 0.772 0.771 0.340
Y 0.867 0.862 0.900
Y 0.989 0.987 0.158
Y 0.498 0.499 0.383
Y 0.874 0.535 0.978
Y 0.652 0.650 0.080
Y 0.848 0.516 0.449
Y 0.927 0.924 0.030
Y 0.905 0.906 0.492
Y 0.101 0.767 0.260
Y 0.802 0.473 0.856
Y 0.713 0.712 0.208
Y 0.570 0.914 0.574
Y 0.438 0.105 0.340
Y 0.542 0.199 0.900
Y 0.656 0.321 0.158
Y 0.636 0.306 0.617
Y 0.165 0.832 0.382
Y 0.539 0.871 0.977
Y 0.318 0.984 0.080
Y 0.516 0.849 0.449
Y 0.592 0.258 0.031
Y 0.571 0.240 0.493
Y 0.767 0.100 0.260
Y 0.476 0.797 0.856
Y 0.380 0.045 0.209
Al 0.320 0.318 0.120
Al 0.865 0.193 0.945
Al 0.108 0.109 0.295
Al 0.907 0.239 0.533
Al 0.987 0.651 0.119
Al 0.532 0.529 0.945
Al 0.776 0.442 0.295
Al 0.570 0.576 0.533
Al 0.653 0.985 0.119
Al 0.198 0.862 0.945
Al 0.443 0.775 0.295
Al 0.239 0.906 0.532
Sr has 10 to 13 neighbours at 3.34–4.41 Å (uncounted ones from 4.40); Y has 10 to 14 neighbours at 3.07–4.13 Å (uncounted ones from 4.04); Al has 8 neighbours at 3.07–3.43 Å.

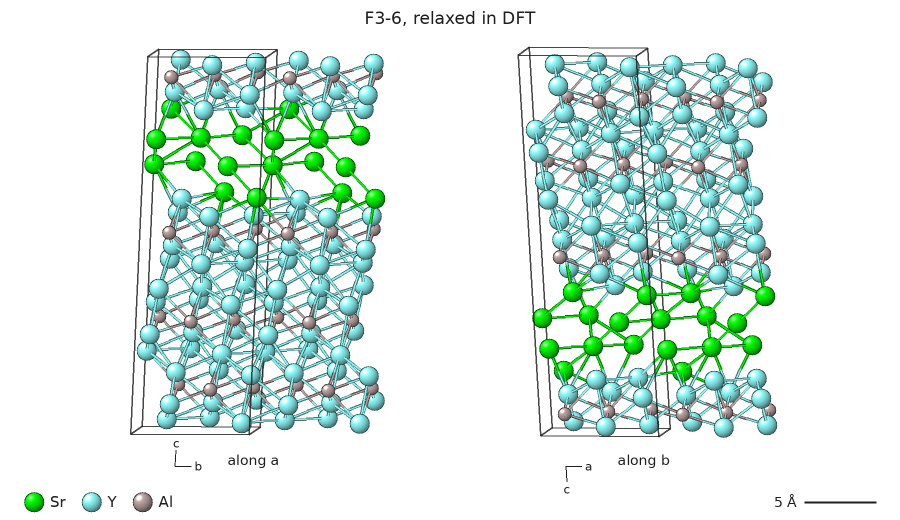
F3-6, relaxed in DFT, seen along a (left) and along b (right), with its conventional cell outlined.

Volume 31.75 Å³/atom. Energy +8.8 meV/atom above DFT's lowest, where the learned potential had +5.5 above its own lowest of these.
On the final k-mesh, 4×4×2, the largest force is 0.054 eV/Å.
It is a metal, with 1.084 states per eV and atom at the Fermi level, whose weight in the atoms' spheres is 62% Y d, 23% Y p and 6% Sr d.
The relaxation and the bands in r²SCAN+rVV10 took 12235 s on 60 CPU cores (AMD EPYC), not counting earlier runs of it.
The density of states per eV and atom, smeared by 0.1 eV, against the energy in eV from the Fermi level. An orbital's share counts only what lies in the atoms' spheres. Energies with no states are left out. Columns: total, Al s, Sr d, Y s, Y p, Y d.
-6.6: 0.02 0.00 0.00 0.00 0.00 0.00
-6.4: 0.07 0.01 0.00 0.01 0.00 0.00
-6.2: 0.14 0.02 0.00 0.01 0.01 0.00
-6.0: 0.20 0.04 0.00 0.02 0.01 0.00
-5.8: 0.25 0.05 0.00 0.02 0.02 0.01
-5.6: 0.25 0.05 0.00 0.02 0.02 0.01
-5.4: 0.19 0.04 0.00 0.01 0.01 0.01
-5.2: 0.19 0.04 0.00 0.01 0.01 0.01
-5.0: 0.17 0.03 0.00 0.01 0.01 0.01
-4.8: 0.18 0.04 0.00 0.00 0.01 0.01
-4.6: 0.25 0.05 0.00 0.00 0.02 0.02
-4.4: 0.09 0.02 0.00 0.00 0.01 0.01
-4.2: 0.01 0.00 0.00 0.00 0.00 0.00
-4.0: 0.01 0.00 0.00 0.00 0.00 0.00
-3.8: 0.05 0.00 0.00 0.01 0.00 0.00
-3.6: 0.15 0.00 0.00 0.03 0.01 0.00
-3.4: 0.18 0.00 0.00 0.03 0.01 0.01
-3.2: 0.24 0.00 0.00 0.04 0.02 0.01
-3.0: 0.32 0.00 0.00 0.05 0.03 0.02
-2.8: 0.42 0.01 0.00 0.05 0.03 0.04
-2.6: 0.56 0.01 0.00 0.07 0.05 0.06
-2.4: 0.53 0.01 0.00 0.06 0.04 0.06
-2.2: 0.43 0.01 0.00 0.04 0.04 0.05
-2.0: 0.44 0.00 0.00 0.04 0.04 0.06
-1.8: 0.63 0.00 0.00 0.05 0.06 0.11
-1.6: 0.86 0.00 0.01 0.04 0.08 0.18
-1.4: 0.89 0.00 0.01 0.03 0.09 0.20
-1.2: 0.84 0.00 0.01 0.03 0.08 0.21
-1.0: 0.96 0.00 0.02 0.03 0.09 0.27
-0.8: 0.99 0.00 0.02 0.03 0.10 0.30
-0.6: 1.02 0.00 0.02 0.03 0.12 0.32
-0.4: 1.11 0.00 0.03 0.02 0.15 0.34
-0.2: 1.06 0.00 0.03 0.02 0.14 0.34
0.0: 1.11 0.00 0.04 0.01 0.14 0.36
0.2: 1.02 0.00 0.04 0.01 0.12 0.34
0.4: 0.88 0.00 0.04 0.01 0.10 0.30
0.6: 0.80 0.00 0.04 0.01 0.09 0.28
0.8: 1.01 0.00 0.05 0.01 0.10 0.38
1.0: 1.22 0.00 0.07 0.01 0.10 0.51
1.2: 1.35 0.00 0.07 0.01 0.09 0.60
1.4: 1.45 0.00 0.07 0.01 0.09 0.69

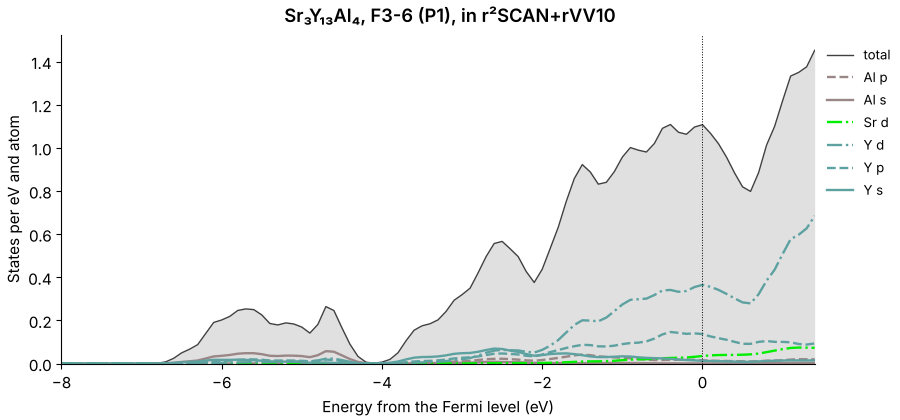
Density of states of F3-6, smeared by 0.1 eV. It is a metal. No bands along a path were calculated for this cell of 60 atoms.

S10, an ordered state, has 60 atoms in the cell that was calculated.
Its relaxation, from the learned potential's structure, with the volume in Å³/atom, the pressure in GPa, the largest force in eV/Å and the energy in meV/atom above the last step's:
31.308 +0.48 0.191 0.00
31.938 -0.25 0.219 -0.60
32.352 -0.58 0.150 -0.24
32.396 -0.53 0.132 +0.81
31.938 -0.23 0.198 -0.60
31.303 +0.53 0.212 0.00
The relaxation didn't finish. Its last structure:
P1; a 3.741, b 6.606, c 80.864, α 89.5, β 88.7, γ 73.6
Sr 0.878 0.810 0.771
Sr 0.426 0.770 0.719
Sr 0.602 0.330 0.795
Sr 0.152 0.290 0.745
Sr 0.700 0.251 0.695
Sr 0.159 0.613 0.415
Sr 0.904 0.421 0.104
Sr 0.176 0.902 0.079
Sr 0.631 0.941 0.128
Y 0.325 0.862 0.817
Y 0.939 0.471 0.980
Y 0.600 0.175 0.954
Y 0.874 0.643 0.938
Y 0.155 0.098 0.920
Y 0.820 0.796 0.893
Y 0.753 0.971 0.851
Y 0.089 0.270 0.880
Y 0.984 0.708 0.671
Y 0.028 0.434 0.837
Y 0.261 0.168 0.656
Y 0.665 0.003 0.997
Y 0.388 0.541 0.014
Y 0.519 0.717 0.592
Y 0.790 0.187 0.579
Y 0.451 0.892 0.552
Y 0.732 0.347 0.535
Y 0.008 0.812 0.518
Y 0.669 0.517 0.492
Y 0.942 0.986 0.476
Y 0.227 0.435 0.458
Y 0.443 0.068 0.390
Y 0.895 0.125 0.431
Y 0.724 0.523 0.375
Y 0.194 0.344 0.615
Y 0.920 0.878 0.628
Y 0.983 0.066 0.311
Y 0.253 0.537 0.298
Y 0.914 0.241 0.270
Y 0.195 0.695 0.253
Y 0.477 0.149 0.237
Y 0.142 0.845 0.209
Y 0.071 0.024 0.168
Y 0.410 0.319 0.196
Y 0.457 0.363 0.054
Y 0.349 0.483 0.153
Y 0.728 0.835 0.040
Y 0.656 0.697 0.334
Y 0.383 0.232 0.347
Al 0.585 0.533 0.643
Al 0.270 0.823 0.967
Al 0.478 0.464 0.909
Al 0.426 0.612 0.864
Al 0.047 0.888 0.362
Al 0.130 0.522 0.563
Al 0.337 0.167 0.506
Al 0.545 0.806 0.449
Al 0.062 0.181 0.025
Al 0.594 0.872 0.282
Al 0.799 0.514 0.225
Al 0.748 0.660 0.180
Sr has 10 to 12 neighbours at 3.50–4.48 Å (uncounted ones from 3.53, among them Al); Y has 11 to 14 neighbours at 3.09–4.41 Å (uncounted ones from 3.96); Al has 8 neighbours at 3.09–3.53 Å.

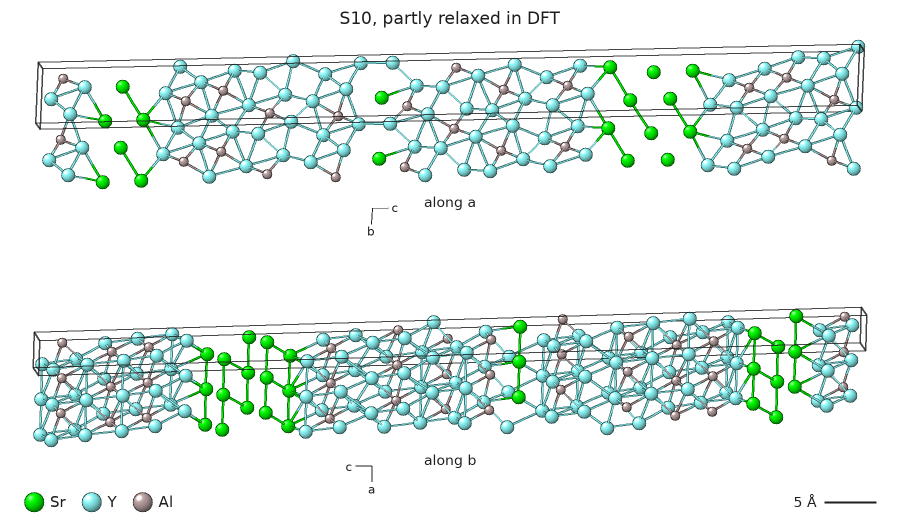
S10, partly relaxed in DFT, seen along a (above) and along b (below), with its conventional cell outlined.

Volume 31.94 Å³/atom. Energy +10.0 meV/atom above DFT's lowest, where the learned potential had +2.9 above its own lowest of these.
On the final k-mesh, 6×4×1, the largest force is 0.228 eV/Å.
It is a metal, with 1.113 states per eV and atom at the Fermi level, whose weight in the atoms' spheres is 62% Y d, 24% Y p and 6% Sr d.
The relaxation and the bands in r²SCAN+rVV10 took 15497 s on 60 CPU cores (AMD EPYC), not counting earlier runs of it.
The density of states per eV and atom, smeared by 0.1 eV, against the energy in eV from the Fermi level. An orbital's share counts only what lies in the atoms' spheres. Energies with no states are left out. Columns: total, Sr d, Y s, Y p, Y d.
-6.8: 0.01 0.00 0.00 0.00 0.00
-6.6: 0.04 0.00 0.00 0.00 0.00
-6.4: 0.10 0.00 0.01 0.00 0.00
-6.2: 0.16 0.00 0.01 0.01 0.00
-6.0: 0.19 0.00 0.02 0.01 0.00
-5.8: 0.19 0.00 0.01 0.01 0.00
-5.6: 0.19 0.00 0.01 0.02 0.01
-5.4: 0.22 0.00 0.01 0.02 0.01
-5.2: 0.21 0.00 0.01 0.02 0.01
-5.0: 0.20 0.00 0.01 0.02 0.01
-4.8: 0.17 0.00 0.00 0.01 0.01
-4.6: 0.13 0.00 0.00 0.01 0.01
-4.4: 0.13 0.00 0.00 0.01 0.01
-4.2: 0.05 0.00 0.00 0.00 0.00
-4.0: 0.03 0.00 0.01 0.00 0.00
-3.8: 0.06 0.00 0.01 0.00 0.00
-3.6: 0.14 0.00 0.02 0.01 0.00
-3.4: 0.25 0.00 0.04 0.02 0.01
-3.2: 0.26 0.00 0.04 0.02 0.01
-3.0: 0.32 0.00 0.04 0.03 0.02
-2.8: 0.36 0.00 0.05 0.03 0.03
-2.6: 0.48 0.00 0.06 0.04 0.05
-2.4: 0.56 0.00 0.06 0.05 0.07
-2.2: 0.49 0.00 0.05 0.04 0.06
-2.0: 0.45 0.00 0.04 0.04 0.07
-1.8: 0.68 0.00 0.04 0.06 0.13
-1.6: 0.92 0.01 0.04 0.09 0.19
-1.4: 0.83 0.01 0.04 0.08 0.18
-1.2: 0.76 0.01 0.03 0.07 0.18
-1.0: 0.86 0.02 0.03 0.09 0.23
-0.8: 1.02 0.02 0.03 0.11 0.30
-0.6: 1.08 0.02 0.02 0.12 0.34
-0.4: 1.10 0.03 0.02 0.14 0.34
-0.2: 1.06 0.03 0.02 0.13 0.35
0.0: 1.13 0.04 0.01 0.14 0.38
0.2: 1.10 0.05 0.01 0.13 0.35
0.4: 0.96 0.05 0.01 0.10 0.32
0.6: 0.91 0.05 0.01 0.10 0.32
0.8: 1.08 0.06 0.01 0.11 0.40
1.0: 1.25 0.07 0.01 0.10 0.52
1.2: 1.26 0.07 0.01 0.08 0.56

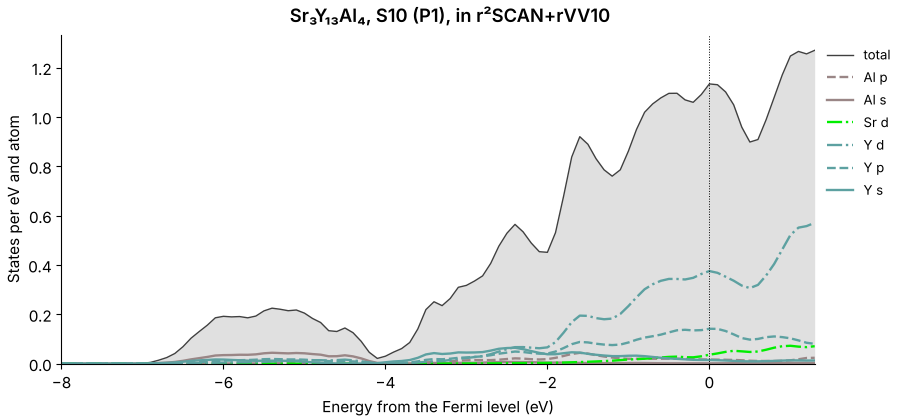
Density of states of S10, smeared by 0.1 eV. It is a metal. No bands along a path were calculated for this cell of 60 atoms.

S11, an ordered state, has 40 atoms in the cell that was calculated.
The relaxation didn't finish. Its last structure:
P1; a 3.750, b 6.612, c 54.024, α 89.6, β 88.5, γ 73.6
Sr 0.869 0.182 0.343
Sr 0.969 0.671 0.384
Sr 0.574 0.696 0.308
Sr 0.629 0.184 0.420
Sr 0.245 0.683 0.880
Sr 0.968 0.200 0.847
Y 0.423 0.219 0.036
Y 0.149 0.755 0.055
Y 0.482 0.054 0.099
Y 0.204 0.594 0.118
Y 0.876 0.224 0.154
Y 0.173 0.601 0.189
Y 0.064 0.769 0.250
Y 0.435 0.062 0.209
Y 0.359 0.721 0.457
Y 0.326 0.237 0.271
Y 0.078 0.258 0.479
Y 0.754 0.585 0.002
Y 0.031 0.045 0.982
Y 0.813 0.721 0.574
Y 0.539 0.256 0.593
Y 0.872 0.556 0.637
Y 0.595 0.097 0.656
Y 0.267 0.726 0.691
Y 0.565 0.104 0.727
Y 0.458 0.270 0.788
Y 0.828 0.562 0.747
Y 0.965 0.228 0.920
Y 0.717 0.740 0.808
Y 0.690 0.756 0.941
Y 0.146 0.082 0.540
Y 0.420 0.547 0.520
Al 0.754 0.894 0.498
Al 0.814 0.406 0.078
Al 0.566 0.844 0.153
Al 0.752 0.412 0.230
Al 0.362 0.399 0.961
Al 0.204 0.909 0.615
Al 0.958 0.346 0.691
Al 0.144 0.915 0.767
Sr has 9 to 12 neighbours at 3.69–4.40 Å (uncounted ones from 4.45); Y has 12 or 13 neighbours at 3.05–4.29 Å (uncounted ones from 3.93); Al has 8 neighbours at 3.05–3.31 Å.
Volume 32.11 Å³/atom. Energy +16.1 meV/atom above DFT's lowest, where the learned potential had +3.0 above its own lowest of these.
On the final k-mesh, 6×4×1, the largest force is 0.082 eV/Å.
It is a metal, with 1.232 states per eV and atom at the Fermi level, whose weight in the atoms' spheres is 61% Y d, 25% Y p and 6% Sr d.
The relaxation and the bands in r²SCAN+rVV10 took 13053 s on 60 CPU cores (AMD EPYC), not counting earlier runs of it.

S14, an ordered state, has 20 atoms in the cell that was calculated.
Relaxed:
P1; a 3.777, b 6.601, c 27.052, α 87.0, β 86.0, γ 73.4
Sr 0.656 0.201 0.551
Sr 0.426 0.736 0.476
Sr 0.195 0.269 0.403
Y 0.567 0.834 0.096
Y 0.897 0.657 0.616
Y 0.915 0.214 0.022
Y 0.196 0.689 0.986
Y 0.266 0.695 0.842
Y 0.543 0.069 0.911
Y 0.013 0.239 0.803
Y 0.155 0.080 0.677
Y 0.402 0.544 0.719
Y 0.955 0.822 0.330
Y 0.706 0.364 0.287
Y 0.095 0.665 0.205
Y 0.843 0.209 0.166
Al 0.261 0.451 0.091
Al 0.850 0.452 0.916
Al 0.707 0.893 0.761
Al 0.402 0.010 0.248
Sr has 12 neighbours at 3.70–4.41 Å; Y has 10 to 13 neighbours at 3.08–4.32 Å (uncounted ones from 3.40); Al has 8 neighbours at 3.08–3.40 Å.
Volume 32.22 Å³/atom. Energy +13.0 meV/atom above DFT's lowest, where the learned potential had +3.3 above its own lowest of these.
On the final k-mesh, 9×5×2, the largest force is 0.053 eV/Å.
It is a metal, with 1.183 states per eV and atom at the Fermi level, whose weight in the atoms' spheres is 62% Y d, 24% Y p and 6% Sr d.
The relaxation and the bands in r²SCAN+rVV10 took 13504 s on 16 CPU cores (AMD EPYC).

S6, an ordered state, has 40 atoms in the cell that was calculated.
Its relaxation, from the learned potential's structure, with the volume in Å³/atom, the pressure in GPa, the largest force in eV/Å and the energy in meV/atom above the last step's:
31.669 +0.56 0.154 +2.45
32.307 -0.13 0.155 +1.28
32.262 -0.01 0.034 0.00
The relaxation didn't finish. Its last structure:
P1; a 3.773, b 12.531, c 27.845, α 100.8, β 93.7, γ 90.0
Sr 0.084 0.176 0.292
Sr 0.544 0.376 0.204
Sr 0.143 0.478 0.349
Sr 0.066 0.719 0.283
Sr 0.501 0.629 0.142
Sr 0.534 0.933 0.205
Y 0.450 0.107 0.024
Y 0.889 0.470 0.897
Y 0.865 0.721 0.849
Y 0.325 0.834 0.766
Y 0.808 0.585 0.730
Y 0.274 0.369 0.657
Y 0.740 0.524 0.585
Y 0.684 0.557 0.465
Y 0.221 0.737 0.547
Y 0.000 0.117 0.127
Y 0.662 0.271 0.423
Y 0.971 0.359 0.067
Y 0.414 0.721 0.948
Y 0.949 0.605 0.025
Y 0.388 0.971 0.896
Y 0.364 0.219 0.847
Y 0.825 0.335 0.766
Y 0.308 0.084 0.728
Y 0.773 0.864 0.657
Y 0.240 0.025 0.588
Y 0.179 0.058 0.465
Y 0.722 0.238 0.548
Y 0.162 0.783 0.425
Y 0.470 0.870 0.065
Y 0.913 0.221 0.947
Y 0.626 0.971 0.362
Al 0.348 0.524 0.813
Al 0.274 0.671 0.657
Al 0.202 0.394 0.505
Al 0.929 0.918 0.980
Al 0.847 0.023 0.812
Al 0.774 0.177 0.658
Al 0.701 0.900 0.508
Al 0.429 0.414 0.981
Sr has 10 or 11 neighbours at 3.68–4.46 Å (uncounted ones from 4.50); Y has 11 to 14 neighbours at 3.05–4.19 Å (uncounted ones from 3.78); Al has 8 neighbours at 3.05–3.32 Å.

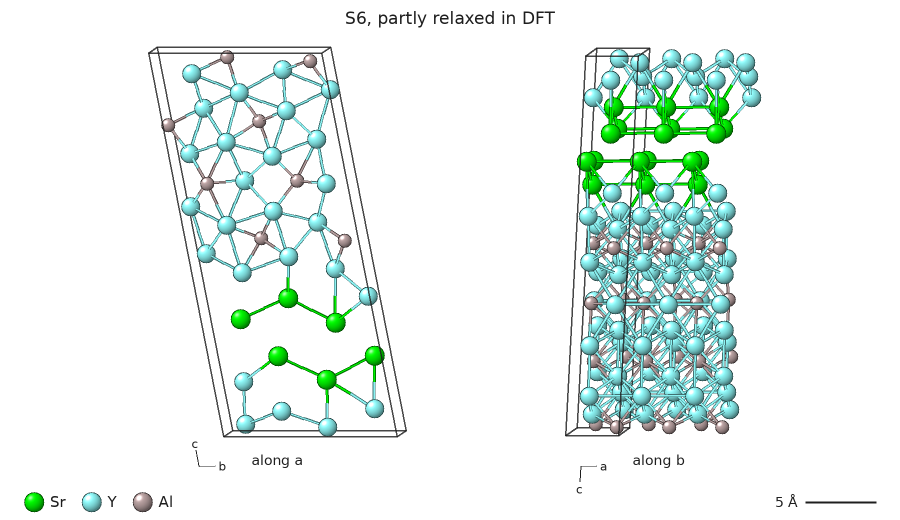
S6, partly relaxed in DFT, seen along a (left) and along b (right), with its conventional cell outlined.

Volume 32.26 Å³/atom. Energy +9.0 meV/atom above DFT's lowest, where the learned potential had +2.6 above its own lowest of these.
On the final k-mesh, 9×3×2, the largest force is 0.080 eV/Å.
It is a metal, with 1.109 states per eV and atom at the Fermi level, whose weight in the atoms' spheres is 63% Y d, 24% Y p and 6% Sr d.
The relaxation and the bands in r²SCAN+rVV10 took 21812 s on 16 CPU cores (AMD EPYC), not counting earlier runs of it.
The density of states per eV and atom, smeared by 0.1 eV, against the energy in eV from the Fermi level. An orbital's share counts only what lies in the atoms' spheres. Energies with no states are left out. Columns: total, Al s, Sr d, Y s, Y p, Y d.
-6.8: 0.01 0.00 0.00 0.00 0.00 0.00
-6.6: 0.05 0.01 0.00 0.01 0.00 0.00
-6.4: 0.08 0.01 0.00 0.01 0.00 0.00
-6.2: 0.12 0.02 0.00 0.01 0.01 0.00
-6.0: 0.19 0.03 0.00 0.02 0.01 0.00
-5.8: 0.19 0.04 0.00 0.02 0.01 0.00
-5.6: 0.23 0.04 0.00 0.01 0.02 0.01
-5.4: 0.22 0.04 0.00 0.01 0.02 0.01
-5.2: 0.23 0.05 0.00 0.01 0.02 0.01
-5.0: 0.17 0.03 0.00 0.01 0.01 0.01
-4.8: 0.18 0.04 0.00 0.00 0.01 0.02
-4.6: 0.26 0.06 0.00 0.00 0.02 0.03
-4.4: 0.07 0.02 0.00 0.00 0.01 0.01
-4.0: 0.01 0.00 0.00 0.00 0.00 0.00
-3.8: 0.06 0.00 0.00 0.01 0.00 0.00
-3.6: 0.14 0.00 0.00 0.02 0.01 0.00
-3.4: 0.18 0.00 0.00 0.03 0.01 0.01
-3.2: 0.21 0.00 0.00 0.03 0.02 0.01
-3.0: 0.37 0.00 0.00 0.05 0.03 0.03
-2.8: 0.41 0.01 0.00 0.05 0.03 0.04
-2.6: 0.48 0.01 0.00 0.06 0.04 0.05
-2.4: 0.56 0.01 0.00 0.07 0.05 0.07
-2.2: 0.48 0.01 0.00 0.05 0.04 0.06
-2.0: 0.45 0.00 0.00 0.04 0.04 0.07
-1.8: 0.64 0.00 0.00 0.05 0.06 0.11
-1.6: 0.74 0.00 0.01 0.04 0.07 0.15
-1.4: 0.81 0.00 0.01 0.03 0.08 0.18
-1.2: 0.85 0.00 0.01 0.03 0.08 0.21
-1.0: 0.95 0.00 0.01 0.03 0.09 0.26
-0.8: 0.97 0.00 0.02 0.03 0.10 0.29
-0.6: 1.00 0.00 0.02 0.02 0.11 0.30
-0.4: 1.16 0.00 0.03 0.02 0.16 0.35
-0.2: 1.17 0.00 0.03 0.02 0.15 0.37
0.0: 1.13 0.00 0.03 0.01 0.14 0.37
0.2: 0.96 0.00 0.04 0.01 0.11 0.32
0.4: 0.97 0.00 0.05 0.01 0.10 0.31
0.6: 1.04 0.00 0.06 0.01 0.10 0.36
0.8: 1.07 0.00 0.06 0.01 0.10 0.41
1.0: 1.30 0.00 0.07 0.01 0.11 0.53
1.2: 1.28 0.00 0.08 0.01 0.09 0.56

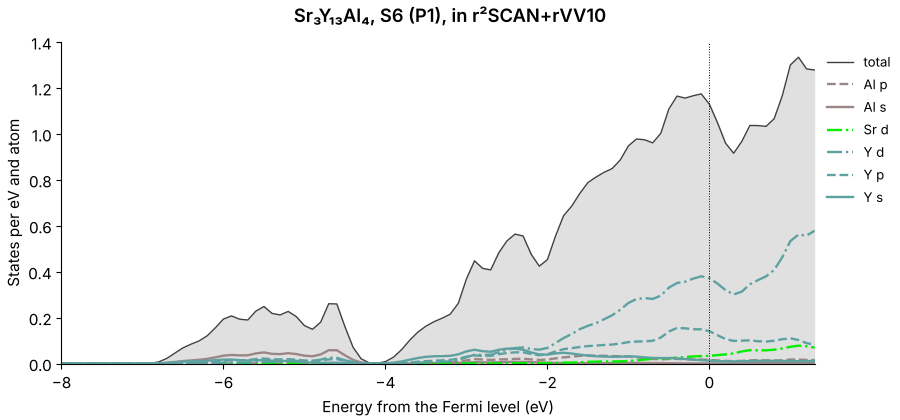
Density of states of S6, smeared by 0.1 eV. It is a metal. No bands along a path were calculated for this cell of 40 atoms.
